# Raman spectrum: BaSr2Br3Cl3, polymorph F1

The nominal charges in BaSr2Br3Cl3 are Ba +2, Sr +2, Br -1 and Cl -1.

Polymorph F1 of BaSr2Br3Cl3 has several orderings, and each that is calculated stands for those nearest to it. At 300 K, ordering F1-22 (P1) stands for 92% of the polymorph. Orderings that stand for the other 8% weren't taken further.

## The Raman tensors

A vibration scatters light if it changes the polarisability. The modes are from r²SCAN+rVV10. Third-order perturbation theory in r²SCAN, in our DFT code, gives how a shift of each atom changes the cell's polarisability. It bounds its own error by the change between its k-meshes and by a sum rule.

It returned these slopes of the polarisability in Å², for a shift of each atom along each axis, and 0.0768 Å² as the bound on any one's error. They were then made to sum to zero over the atoms, and averaged over the symmetry.

| Atom | Shift | xx | yy | zz | yz | xz | xy |
| --- | --- | --- | --- | --- | --- | --- | --- |
| Cl1 | x | 0.4761 | 0.0142 | -0.8713 | -0.7273 | -1.1234 | 0.4771 |
| Cl1 | y | 0.5717 | -0.2112 | -0.3640 | 1.0770 | -1.1272 | -0.0621 |
| Cl1 | z | -0.8757 | 0.9548 | 0.3611 | -0.3225 | -0.7802 | -0.8524 |
| Cl2 | x | -0.4581 | 0.9795 | -0.2353 | -0.1466 | 0.4879 | -0.5266 |
| Cl2 | y | -0.2369 | 1.0853 | -0.5747 | 0.6363 | -0.1330 | 1.2102 |
| Cl2 | z | 0.4138 | 0.7273 | -1.3467 | -0.4640 | -0.5105 | 0.1047 |
| Cl3 | x | 0.4571 | -0.8845 | 0.3387 | 0.1646 | -0.6170 | 0.4490 |
| Cl3 | y | 0.1843 | -1.1026 | 0.5707 | -0.6229 | 0.1591 | -1.1552 |
| Cl3 | z | -0.5104 | -0.7019 | 1.4218 | 0.4966 | 0.5334 | -0.0964 |
| Cl4 | x | -0.7676 | 0.1819 | 0.9778 | 1.0253 | 1.3448 | -0.3602 |
| Cl4 | y | -0.5009 | 0.1491 | 0.2901 | -1.4893 | 1.4116 | 0.2249 |
| Cl4 | z | 1.0828 | -1.4158 | -0.1313 | 0.3104 | 0.8788 | 1.1593 |
| Cl5 | x | 0.0109 | 0.0422 | -0.4574 | -0.5281 | -0.7680 | 0.2773 |
| Cl5 | y | 0.4259 | -0.0851 | -0.1833 | 1.1448 | -1.0071 | 0.0076 |
| Cl5 | z | -0.5597 | 0.9201 | -0.3393 | -0.1435 | -0.3655 | -0.7430 |
| Cl6 | x | -0.0485 | 0.9645 | -0.1760 | -0.1555 | 1.0631 | -0.3642 |
| Cl6 | y | -0.0539 | 0.6640 | -0.1299 | 0.2267 | -0.2542 | 1.2002 |
| Cl6 | z | 1.0690 | 0.3129 | -1.3286 | -0.0446 | -0.5747 | 0.0040 |
| Cl7 | x | 0.5430 | -0.9794 | 0.2509 | 0.3888 | -0.6473 | 0.4878 |
| Cl7 | y | 0.2660 | -0.7187 | 0.1318 | -0.4546 | 0.4493 | -1.2831 |
| Cl7 | z | -0.5896 | -0.5341 | 1.2038 | -0.0016 | 0.5018 | 0.1481 |
| Cl8 | x | -0.0177 | -0.0420 | 0.4405 | 0.5885 | 0.8031 | -0.4371 |
| Cl8 | y | -0.6060 | 0.1895 | 0.2140 | -1.2241 | 1.0102 | 0.0117 |
| Cl8 | z | 0.6025 | -0.9719 | 0.2796 | 0.1709 | 0.3429 | 0.7428 |
| Cl9 | x | 0.2004 | -0.1040 | -0.6136 | -0.5983 | -0.9600 | 0.5701 |
| Cl9 | y | 0.7831 | -0.3238 | -0.2369 | 0.9852 | -0.9995 | -0.1285 |
| Cl9 | z | -0.6912 | 0.8637 | 0.3505 | -0.2491 | -0.4983 | -0.7064 |
| Cl10 | x | -0.2009 | 0.5624 | -0.1984 | -0.2147 | 0.5390 | -0.2921 |
| Cl10 | y | -0.0522 | 0.6672 | -0.3416 | 0.3378 | -0.2584 | 0.8248 |
| Cl10 | z | 0.4410 | 0.4522 | -1.0371 | -0.1888 | -0.4089 | 0.0672 |
| Cl11 | x | 0.2039 | -1.1735 | 0.4477 | 0.0933 | -0.8481 | 0.5016 |
| Cl11 | y | 0.2020 | -1.1827 | 0.7488 | -0.8049 | 0.1173 | -1.3984 |
| Cl11 | z | -0.8401 | -0.9483 | 1.6446 | 0.5845 | 0.8169 | -0.0960 |
| Cl12 | x | -0.3770 | -0.1466 | 0.7265 | 0.7179 | 0.9160 | -0.3413 |
| Cl12 | y | -0.4233 | 0.1496 | 0.3139 | -1.3251 | 1.1528 | -0.0407 |
| Cl12 | z | 0.7206 | -1.1073 | 0.2732 | 0.2418 | 0.6459 | 0.8742 |
| Br1 | x | 0.3662 | -0.9608 | 0.6942 | 0.1048 | 0.1781 | 0.3159 |
| Br1 | y | 0.1581 | -0.4376 | 0.4991 | 0.1388 | 0.0837 | -0.7751 |
| Br1 | z | 0.2761 | 0.3333 | -0.0977 | 0.7026 | 0.6772 | 0.0717 |
| Br2 | x | -0.9657 | 0.8130 | 0.4796 | 0.9545 | -0.4980 | -0.0351 |
| Br2 | y | -0.0295 | 1.1406 | -0.5286 | -0.2980 | 0.9190 | 0.5659 |
| Br2 | z | -0.5094 | -0.3758 | 1.4345 | -0.5282 | 0.3493 | 0.8906 |
| Br3 | x | 1.2205 | -0.6782 | -0.6874 | -0.9992 | 0.1640 | -0.1639 |
| Br3 | y | -0.1245 | -0.5482 | 0.1731 | 0.2854 | -0.9833 | -0.4916 |
| Br3 | z | 0.1734 | 0.5482 | -0.7709 | 0.1477 | -0.5633 | -0.9621 |
| Br4 | x | -0.6206 | 0.9817 | -0.4758 | -0.0758 | 0.0454 | -0.2802 |
| Br4 | y | -0.2226 | 0.0381 | -0.2060 | -0.0975 | -0.0604 | 0.8108 |
| Br4 | z | -0.0732 | -0.2365 | -0.3930 | -0.4287 | -0.4836 | -0.0976 |
| Br5 | x | 0.6682 | -0.9995 | -0.0959 | -0.1685 | 0.0282 | -0.3961 |
| Br5 | y | -0.5029 | 0.1426 | 0.4834 | -0.4562 | -0.1182 | -0.7409 |
| Br5 | z | -0.1345 | -0.4487 | 0.3251 | 0.6762 | 0.1342 | -0.0463 |
| Br6 | x | -0.1013 | 0.2017 | 0.2406 | 0.6802 | -0.1502 | 0.0298 |
| Br6 | y | -0.0579 | 1.0697 | -0.5406 | -0.0544 | 0.5897 | -0.0337 |
| Br6 | z | -0.3295 | -0.2284 | 0.4636 | -0.5493 | 0.1045 | 0.5922 |
| Br7 | x | 0.3702 | -0.3837 | -0.3287 | -0.5187 | -0.0261 | 0.3045 |
| Br7 | y | 0.4219 | -0.7552 | 0.0667 | 0.4311 | -0.4191 | -0.0863 |
| Br7 | z | 0.0963 | 0.6080 | -0.4841 | -0.0490 | -0.1994 | -0.4641 |
| Br8 | x | -0.8802 | 1.1742 | -0.4160 | 0.0951 | 0.2053 | 0.2525 |
| Br8 | y | 0.3158 | 0.1509 | -0.9377 | 0.5333 | 0.0508 | 0.9896 |
| Br8 | z | 0.2579 | 0.6013 | -0.6652 | -1.0303 | -0.4701 | -0.0224 |
| Br9 | x | 0.4879 | -0.8128 | 0.2380 | 0.0239 | -0.0079 | -0.1085 |
| Br9 | y | -0.1950 | 0.2274 | 0.3820 | -0.0703 | 0.0458 | -0.5901 |
| Br9 | z | 0.0624 | -0.0754 | 0.3120 | 0.5633 | 0.3172 | 0.1013 |
| Br10 | x | -0.6511 | 0.6764 | 0.5176 | 0.5154 | -0.4384 | -0.0150 |
| Br10 | y | -0.0822 | 0.5968 | -0.0105 | 0.0229 | 0.4723 | 0.3552 |
| Br10 | z | -0.5915 | -0.3107 | 0.2499 | 0.0676 | 0.3288 | 0.4751 |
| Br11 | x | 0.5676 | -0.4092 | -0.3191 | -1.0297 | 0.1561 | 0.0138 |
| Br11 | y | 0.0367 | -1.3097 | 0.6534 | 0.2829 | -0.9267 | -0.2166 |
| Br11 | z | 0.2692 | 0.3627 | -0.9965 | 0.6953 | -0.2391 | -0.9175 |
| Br12 | x | -0.4854 | 0.9096 | -0.4603 | -0.0904 | 0.2679 | -0.1938 |
| Br12 | y | -0.0151 | 0.3351 | -0.2650 | 0.3670 | -0.0967 | 0.7343 |
| Br12 | z | 0.3893 | 0.3077 | -0.4513 | -0.5196 | -0.5185 | -0.1332 |
| Sr1 | x | -0.8773 | 0.3724 | -0.1956 | 0.4233 | 0.3417 | 0.0881 |
| Sr1 | y | -0.2885 | -0.6564 | -0.7397 | -0.5471 | 0.4585 | 0.6513 |
| Sr1 | z | 0.3430 | -0.3573 | 0.0701 | -0.3496 | 0.0750 | 0.3198 |
| Sr2 | x | 0.6830 | -0.2437 | 0.1318 | -0.3173 | -0.1744 | -0.2828 |
| Sr2 | y | 0.0302 | -0.1371 | 0.5197 | 0.7016 | -0.2833 | -0.4838 |
| Sr2 | z | -0.1835 | 0.6989 | -0.2985 | 0.2857 | -0.1535 | -0.3702 |
| Sr3 | x | -0.7815 | 0.2775 | -0.2512 | 0.3900 | 0.2937 | 0.2824 |
| Sr3 | y | -0.0263 | -0.1331 | -0.5136 | -0.5833 | 0.3687 | 0.5162 |
| Sr3 | z | 0.1916 | -0.5525 | 0.0648 | -0.2916 | 0.0403 | 0.4847 |
| Sr4 | x | 0.6569 | -0.3993 | 0.2320 | -0.2505 | -0.1436 | 0.3758 |
| Sr4 | y | 0.1565 | -1.1296 | 0.1840 | 0.1192 | -0.1829 | -0.7329 |
| Sr4 | z | -0.3141 | -0.2598 | 0.1277 | 0.2898 | -0.0727 | -0.2233 |
| Sr5 | x | 0.8901 | -0.3642 | 0.2975 | -0.4944 | -0.2139 | -0.1846 |
| Sr5 | y | 0.2438 | 0.6398 | 0.6291 | 0.5492 | -0.4976 | -0.6271 |
| Sr5 | z | -0.2541 | 0.4748 | -0.3258 | 0.3320 | 0.0339 | -0.4674 |
| Sr6 | x | -0.2897 | 0.3071 | -0.1486 | 0.2417 | 0.2145 | 0.0234 |
| Sr6 | y | -0.1924 | 0.1955 | -0.4336 | -0.6566 | 0.3364 | 0.6650 |
| Sr6 | z | 0.3310 | -0.6809 | 0.3350 | -0.1627 | 0.0328 | 0.3199 |
| Sr7 | x | -0.8737 | 0.3999 | -0.3264 | 0.2657 | 0.1274 | -0.2516 |
| Sr7 | y | -0.0793 | 0.8557 | -0.2769 | 0.2022 | 0.1568 | 0.7238 |
| Sr7 | z | 0.4281 | 0.5271 | 0.2092 | -0.4295 | -0.0055 | 0.3347 |
| Sr8 | x | 0.6642 | -0.3521 | 0.2633 | -0.2284 | -0.2322 | 0.1931 |
| Sr8 | y | 0.0004 | -0.4083 | 0.3411 | -0.2255 | -0.2728 | -0.7538 |
| Sr8 | z | -0.5314 | -0.4684 | 0.0521 | 0.4056 | 0.0847 | -0.3896 |
| Ba1 | x | 0.5089 | -0.4931 | 0.2420 | -0.4338 | -0.3156 | -0.0667 |
| Ba1 | y | 0.0438 | 0.0529 | 0.5787 | 0.7626 | -0.4626 | -0.7820 |
| Ba1 | z | -0.3860 | 0.7021 | -0.1919 | 0.2619 | -0.0489 | -0.3577 |
| Ba2 | x | -0.6578 | 0.5013 | -0.3024 | 0.3417 | 0.1717 | -0.2828 |
| Ba2 | y | -0.1389 | 0.4360 | -0.3597 | 0.2713 | 0.4875 | 0.8672 |
| Ba2 | z | 0.4700 | 0.4334 | -0.3689 | -0.4638 | -0.1684 | 0.5143 |
| Ba3 | x | 0.7876 | -0.4496 | 0.2891 | -0.4016 | -0.3753 | 0.3772 |
| Ba3 | y | 0.1841 | -0.8758 | 0.2447 | 0.0501 | -0.5390 | -0.8293 |
| Ba3 | z | -0.5406 | -0.2251 | 0.4649 | 0.4238 | 0.2248 | -0.5407 |
| Ba4 | x | -0.7086 | 0.5168 | -0.2484 | 0.3641 | 0.1915 | -0.4366 |
| Ba4 | y | -0.1957 | 1.2293 | -0.3819 | -0.2158 | 0.3525 | 0.8526 |
| Ba4 | z | 0.2965 | 0.0702 | -0.4166 | -0.4391 | -0.0613 | 0.2819 |

Summing over the atoms with a mode's eigenvector, over the roots of the masses, gives its Raman tensor, in Å²/√amu. A degenerate mode has one for each partner.

| cm⁻¹ | Symmetry | xx | yy | zz | yz | xz | xy |
| --- | --- | --- | --- | --- | --- | --- | --- |
| 44.8 | A | -0.008 | -0.007 | -0.001 | -0.006 | -0.010 | 0.007 |
| 47.1 | A | -0.001 | 0.003 | 0.033 | -0.006 | -0.009 | 0.010 |
| 54.0 | A | -0.012 | -0.043 | -0.020 | 0.026 | -0.021 | 0.010 |
| 55.0 | A | -0.008 | -0.022 | -0.011 | -0.012 | -0.007 | -0.012 |
| 55.0 | A | -0.023 | 0.037 | 0.035 | -0.006 | 0.023 | -0.007 |
| 56.8 | A | -0.032 | 0.003 | 0.007 | 0.009 | -0.027 | 0.017 |
| 58.6 | A | 0.014 | -0.029 | 0.017 | -0.008 | -0.012 | 0.008 |
| 59.9 | A | -0.013 | -0.040 | -0.041 | 0.016 | -0.018 | -0.007 |
| 61.4 | A | -0.104 | 0.015 | -0.100 | 0.050 | -0.027 | 0.018 |
| 62.0 | A | -0.021 | -0.006 | -0.020 | 0.014 | 0.024 | 0.012 |
| 63.5 | A | 0.065 | -0.023 | 0.077 | -0.050 | 0.021 | -0.008 |
| 65.2 | A | 0.002 | 0.018 | -0.045 | 0.022 | -0.012 | -0.012 |
| 66.1 | A | 0.052 | -0.119 | 0.025 | -0.026 | -0.034 | -0.015 |
| 66.6 | A | 0.028 | -0.002 | 0.012 | 0.005 | -0.003 | 0.013 |
| 67.5 | A | 0.023 | -0.018 | -0.062 | -0.070 | -0.045 | -0.052 |
| 68.3 | A | -0.023 | -0.068 | -0.015 | 0.051 | -0.004 | 0.035 |
| 70.2 | A | -0.022 | 0.028 | -0.017 | 0.014 | -0.014 | -0.007 |
| 70.3 | A | 0.019 | 0.029 | -0.040 | 0.002 | 0.009 | -0.020 |
| 71.8 | A | 0.041 | -0.001 | 0.016 | -0.024 | 0.003 | 0.001 |
| 73.3 | A | -0.015 | -0.009 | 0.019 | 0.035 | -0.013 | 0.009 |
| 73.5 | A | 0.071 | -0.004 | -0.050 | -0.024 | 0.003 | 0.016 |
| 75.1 | A | -0.036 | 0.055 | -0.049 | 0.002 | -0.015 | 0.001 |
| 76.1 | A | -0.030 | 0.029 | -0.010 | 0.005 | -0.014 | 0.015 |
| 77.6 | A | -0.187 | 0.207 | -0.037 | 0.141 | 0.039 | -0.011 |
| 78.3 | A | -0.060 | 0.048 | 0.039 | -0.027 | -0.039 | -0.007 |
| 78.8 | A | -0.018 | -0.004 | -0.063 | -0.051 | -0.025 | -0.022 |
| 79.4 | A | -0.031 | 0.052 | -0.062 | 0.033 | 0.037 | -0.047 |
| 82.2 | A | -0.015 | -0.020 | -0.063 | 0.042 | -0.009 | -0.035 |
| 82.7 | A | 0.028 | 0.070 | -0.058 | 0.052 | 0.056 | -0.011 |
| 83.8 | A | 0.002 | 0.028 | -0.004 | -0.010 | 0.049 | 0.003 |
| 84.3 | A | -0.089 | 0.003 | 0.023 | 0.011 | -0.024 | 0.012 |
| 84.9 | A | -0.077 | 0.078 | -0.019 | -0.043 | -0.024 | -0.006 |
| 86.3 | A | -0.027 | -0.005 | 0.059 | 0.023 | -0.019 | 0.034 |
| 87.5 | A | -0.010 | -0.029 | 0.017 | 0.003 | -0.085 | 0.034 |
| 87.7 | A | -0.041 | -0.018 | 0.090 | -0.085 | -0.041 | -0.035 |
| 89.5 | A | -0.133 | 0.144 | -0.021 | -0.056 | 0.003 | -0.024 |
| 90.7 | A | -0.081 | 0.036 | 0.011 | -0.115 | -0.092 | -0.017 |
| 91.6 | A | 0.104 | -0.017 | -0.107 | 0.026 | -0.021 | -0.017 |
| 92.2 | A | 0.010 | -0.138 | 0.110 | -0.003 | -0.102 | 0.063 |
| 93.3 | A | 0.005 | -0.073 | 0.029 | 0.073 | 0.027 | -0.036 |
| 94.9 | A | 0.089 | -0.042 | -0.093 | -0.030 | -0.055 | -0.037 |
| 95.5 | A | 0.022 | -0.023 | -0.066 | -0.006 | -0.096 | -0.004 |
| 96.2 | A | -0.108 | -0.027 | 0.175 | 0.008 | 0.114 | 0.060 |
| 96.5 | A | -0.031 | -0.065 | 0.017 | -0.043 | 0.035 | 0.016 |
| 97.7 | A | -0.005 | 0.109 | -0.014 | -0.063 | 0.081 | -0.122 |
| 98.7 | A | 0.049 | -0.082 | -0.013 | -0.024 | -0.055 | 0.007 |
| 99.3 | A | -0.026 | -0.058 | 0.068 | -0.007 | 0.171 | -0.002 |
| 100.1 | A | 0.000 | 0.062 | 0.041 | 0.022 | 0.000 | -0.052 |
| 100.6 | A | 0.037 | -0.013 | -0.142 | 0.077 | -0.156 | 0.157 |
| 101.1 | A | -0.090 | -0.069 | 0.132 | -0.039 | 0.106 | -0.118 |
| 101.7 | A | -0.021 | -0.019 | -0.021 | -0.013 | 0.032 | -0.019 |
| 102.5 | A | -0.020 | -0.122 | 0.113 | 0.125 | -0.073 | -0.084 |
| 103.3 | A | 0.027 | -0.062 | 0.047 | 0.019 | -0.056 | -0.164 |
| 105.4 | A | -0.024 | -0.045 | 0.067 | 0.112 | -0.132 | -0.098 |
| 107.0 | A | -0.037 | 0.008 | 0.079 | 0.052 | -0.019 | 0.007 |
| 107.6 | A | -0.004 | -0.035 | 0.054 | 0.037 | -0.059 | -0.134 |
| 109.7 | A | -0.087 | 0.073 | 0.062 | -0.057 | 0.107 | 0.091 |
| 111.0 | A | -0.020 | -0.030 | -0.016 | 0.013 | -0.033 | -0.059 |
| 113.2 | A | -0.078 | 0.024 | 0.036 | -0.009 | 0.047 | 0.043 |
| 114.1 | A | -0.051 | -0.044 | 0.001 | 0.006 | -0.011 | -0.008 |
| 115.7 | A | 0.006 | 0.015 | -0.048 | -0.063 | 0.045 | 0.092 |
| 116.9 | A | 0.024 | 0.000 | -0.039 | 0.001 | -0.040 | -0.015 |
| 117.7 | A | 0.032 | 0.008 | -0.015 | 0.009 | 0.012 | 0.031 |
| 120.6 | A | 0.032 | -0.016 | -0.006 | -0.006 | 0.025 | -0.043 |
| 122.9 | A | -0.034 | 0.027 | -0.010 | -0.007 | -0.006 | -0.002 |
| 123.7 | A | 0.013 | -0.010 | -0.011 | -0.026 | 0.031 | 0.024 |
| 126.5 | A | -0.023 | 0.059 | -0.002 | -0.002 | -0.007 | 0.018 |
| 128.0 | A | 0.030 | -0.089 | -0.004 | 0.012 | 0.004 | 0.012 |
| 139.5 | A | -0.014 | 0.044 | -0.001 | 0.001 | 0.029 | 0.036 |
| 152.1 | A | 0.014 | -0.012 | 0.028 | -0.035 | 0.009 | 0.009 |
| 153.2 | A | -0.037 | 0.021 | -0.008 | -0.037 | 0.041 | -0.020 |
| 154.1 | A | -0.025 | 0.029 | -0.004 | -0.005 | 0.013 | -0.002 |
| 155.5 | A | 0.005 | 0.013 | -0.042 | -0.001 | 0.003 | 0.002 |
| 158.3 | A | -0.053 | 0.030 | 0.000 | 0.065 | -0.036 | -0.001 |
| 158.9 | A | 0.074 | -0.010 | -0.025 | 0.002 | -0.096 | 0.016 |
| 162.1 | A | -0.005 | 0.010 | -0.035 | 0.020 | 0.031 | 0.004 |
| 164.0 | A | -0.019 | 0.049 | 0.016 | 0.026 | -0.051 | 0.023 |
| 165.0 | A | 0.067 | -0.004 | -0.048 | 0.025 | -0.028 | 0.163 |
| 166.9 | A | -0.077 | 0.017 | 0.044 | -0.028 | 0.024 | -0.083 |
| 168.3 | A | -0.083 | 0.042 | -0.007 | 0.002 | 0.067 | -0.041 |
| 171.0 | A | -0.068 | 0.033 | 0.020 | -0.009 | 0.067 | -0.061 |
| 175.0 | A | -0.076 | 0.068 | 0.001 | -0.058 | 0.135 | 0.004 |
| 177.0 | A | 0.251 | -0.027 | -0.271 | -0.005 | -0.381 | 0.156 |
| 179.9 | A | -0.167 | 0.038 | 0.166 | -0.059 | 0.290 | -0.076 |
| 181.3 | A | 0.144 | -0.004 | -0.109 | 0.087 | -0.216 | 0.160 |
| 181.7 | A | -0.048 | -0.078 | 0.107 | -0.052 | 0.166 | -0.129 |
| 182.7 | A | 0.025 | -0.055 | 0.014 | -0.045 | 0.033 | -0.175 |
| 186.4 | A | -0.120 | 0.299 | 0.010 | 0.210 | -0.106 | -0.086 |
| 188.2 | A | 0.226 | -0.295 | 0.052 | 0.311 | 0.180 | 0.085 |
| 189.1 | A | 0.077 | -0.174 | 0.072 | 0.160 | 0.034 | 0.070 |
| 190.9 | A | -0.101 | 0.105 | 0.027 | 0.052 | -0.111 | -0.179 |
| 191.9 | A | -0.039 | 0.272 | -0.158 | -0.050 | 0.049 | 0.014 |
| 193.2 | A | -0.140 | 0.169 | 0.062 | 0.238 | 0.029 | -0.030 |
| 194.0 | A | 0.055 | 0.192 | -0.176 | -0.034 | -0.081 | -0.334 |
| 195.7 | A | -0.079 | -0.109 | 0.260 | 0.260 | -0.168 | -0.056 |
| 196.0 | A | 0.053 | -0.139 | 0.000 | -0.017 | -0.168 | -0.198 |
| 197.0 | A | -0.031 | -0.301 | 0.322 | -0.004 | 0.119 | -0.051 |
| 198.9 | A | -0.011 | -0.002 | -0.057 | -0.233 | 0.054 | 0.098 |
| 199.5 | A | 0.004 | -0.219 | 0.120 | -0.113 | 0.051 | -0.020 |
| 201.7 | A | 0.028 | 0.093 | -0.018 | 0.122 | 0.002 | 0.048 |
| 202.2 | A | 0.005 | 0.142 | -0.123 | -0.143 | 0.014 | -0.005 |
| 202.9 | A | 0.105 | -0.208 | 0.101 | -0.169 | -0.055 | -0.172 |
| 205.0 | A | -0.005 | -0.062 | 0.022 | 0.061 | -0.106 | -0.201 |
| 206.5 | A | 0.031 | -0.023 | -0.041 | -0.062 | -0.012 | -0.124 |
| 208.4 | A | 0.026 | 0.081 | -0.067 | -0.041 | 0.005 | 0.020 |

## The lines of a powder

A powder sees only a tensor's mean a and its anisotropy γ, summed in squares over any partners. The activity, here for each primitive cell, is 45a² + 7γ², and the depolarisation ratio is 3γ²/(45a² + 4γ²), which is 0.75 unless the mode keeps the whole symmetry. For the strongest line, at 78 cm⁻¹ (A), a² = 0.0000 and γ² = 0.1833 Å⁴/amu, so 45a² + 7γ² = 1.28. A line's area is the activity times (ν₀ − ν)⁴ (n + 1)/ν, where ν₀ is the laser's 18,797 cm⁻¹ and n is the mode's occupation, here 2.217 at 300 K. These modes include polar ones. Light that is sent straight back makes a wave along its own path, whose field mixes those modes and moves some of their scattering to other frequencies. So the waves were found for 300 directions, and each one's scattering was shared among the modes that it is made of, with a weight of 1/(1 + (Δ/15 cm⁻¹)⁴) for its distance Δ from each. That usually lowers a polar line's activity, and mixing can raise it. The depolarisation ratios are those of the plain tensors. For this line the activity that is seen becomes 1.20. As the share of the light that is sent straight back, this line's is 3.50 × 10⁻⁹ per cm and steradian.

| cm⁻¹ | Symmetry | a² | γ² | Activity (Å⁴/amu) | Activity seen | Depolarisation | Area (strongest = 100) | Kinetic energy and motion |
| --- | --- | --- | --- | --- | --- | --- | --- | --- |
| 44.8 | A | 0 | 0.0005 | 0.0052 | 0.0053 | 0.46 | 1.2 | Br 36%, Sr 34%, Cl 17% |
| 47.1 | A | 0.0001 | 0.0017 | 0.0181 | 0.0181 | 0.40 | 3.8 | Br 36%, Ba 28%, Sr 21% |
| 54.0 | A | 0.0006 | 0.0044 | 0.0597 | 0.0620 | 0.29 | 10.2 | Br 37%, Sr 32%, Ba 18% |
| 55.0 | A | 0.0002 | 0.0012 | 0.0165 | 0.0228 | 0.27 | 3.6 | Sr 43%, Br 26%, Ba 20% |
| 55.0 | A | 0.0003 | 0.0053 | 0.0498 | 0.0412 | 0.47 | 6.5 | Sr 37%, Br 36%, Ba 18% |
| 56.8 | A | 0.0001 | 0.0047 | 0.0351 | 0.0380 | 0.67 | 5.7 | Sr 42%, Br 28%, Ba 18% |
| 58.6 | A | 0 | 0.0028 | 0.0196 | 0.0207 | 0.75 | 2.9 | Sr 34%, Ba 33%, Br 24% |
| 59.9 | A | 0.0010 | 0.0027 | 0.0636 | 0.0642 | 0.15 | 8.7 | Br 38%, Sr 29%, Ba 20% |
| 61.4 | A | 0.0039 | 0.0244 | 0.348 | 0.347 | 0.27 | 44.6 | Sr 41%, Ba 33%, Br 18% |
| 62.0 | A | 0.0003 | 0.0029 | 0.0319 | 0.0311 | 0.38 | 3.9 | Ba 34%, Sr 30%, Br 28% |
| 63.5 | A | 0.0016 | 0.0179 | 0.197 | 0.196 | 0.38 | 23.6 | Br 38%, Sr 29%, Ba 23% |
| 65.2 | A | 0.0001 | 0.0056 | 0.0418 | 0.0406 | 0.66 | 4.7 | Br 43%, Ba 24%, Sr 21% |
| 66.1 | A | 0.0002 | 0.0313 | 0.228 | 0.215 | 0.70 | 24.1 | Br 42%, Ba 25%, Sr 21% |
| 66.6 | A | 0.0002 | 0.0013 | 0.0166 | 0.0389 | 0.32 | 4.3 | Br 34%, Ba 34%, Sr 22% |
| 67.5 | A | 0.0003 | 0.0341 | 0.255 | 0.252 | 0.67 | 27.1 | Sr 44%, Ba 24%, Br 24% |
| 68.3 | A | 0.0012 | 0.0139 | 0.153 | 0.148 | 0.37 | 15.6 | Ba 39%, Sr 35%, Br 18% |
| 70.2 | A | 0 | 0.0036 | 0.0260 | 0.0329 | 0.72 | 3.3 | Sr 40%, Br 32%, Ba 17% |
| 70.3 | A | 0 | 0.0056 | 0.0395 | 0.0394 | 0.74 | 3.9 | Sr 44%, Br 32% |
| 71.8 | A | 0.0004 | 0.0031 | 0.0373 | 0.0490 | 0.33 | 4.7 | Sr 40%, Br 29%, Ba 21% |
| 73.3 | A | 0 | 0.0056 | 0.0390 | 0.0486 | 0.75 | 4.5 | Br 48%, Sr 33% |
| 73.5 | A | 0 | 0.0138 | 0.0981 | 0.0881 | 0.73 | 8.1 | Br 57%, Sr 28% |
| 75.1 | A | 0.0001 | 0.0103 | 0.0764 | 0.0662 | 0.68 | 5.9 | Br 53%, Sr 29% |
| 76.1 | A | 0 | 0.0040 | 0.0286 | 0.0437 | 0.72 | 3.8 | Br 53%, Sr 35% |
| 77.6 | A | 0 | 0.183 | 1.28 | 1.20 | 0.75 | 100.0 | Br 57%, Sr 25% |
| 78.3 | A | 0.0001 | 0.0178 | 0.128 | 0.165 | 0.71 | 13.5 | Br 63%, Sr 19% |
| 78.8 | A | 0.0008 | 0.0142 | 0.136 | 0.159 | 0.46 | 12.9 | Br 66%, Sr 21% |
| 79.4 | A | 0.0002 | 0.0245 | 0.180 | 0.175 | 0.69 | 13.9 | Br 71%, Sr 16% |
| 82.2 | A | 0.0011 | 0.0113 | 0.127 | 0.154 | 0.36 | 11.5 | Br 72%, Sr 16% |
| 82.7 | A | 0.0002 | 0.0306 | 0.222 | 0.210 | 0.70 | 15.6 | Br 76%, Sr 17% |
| 83.8 | A | 0.0001 | 0.0083 | 0.0613 | 0.0621 | 0.69 | 4.5 | Br 68%, Sr 19% |
| 84.3 | A | 0.0004 | 0.0133 | 0.113 | 0.122 | 0.55 | 8.7 | Br 68%, Sr 20% |
| 84.9 | A | 0 | 0.0259 | 0.183 | 0.194 | 0.74 | 13.7 | Br 72%, Sr 17% |
| 86.3 | A | 0.0001 | 0.0119 | 0.0870 | 0.112 | 0.70 | 7.7 | Br 73%, Sr 18% |
| 87.5 | A | 0.0001 | 0.0266 | 0.189 | 0.218 | 0.73 | 14.6 | Br 63%, Sr 18% |
| 87.7 | A | 0.0001 | 0.0452 | 0.321 | 0.332 | 0.73 | 22.1 | Br 76%, Sr 15% |
| 89.5 | A | 0 | 0.0694 | 0.486 | 0.398 | 0.75 | 25.5 | Br 59%, Sr 22% |
| 90.7 | A | 0.0001 | 0.0773 | 0.547 | 0.538 | 0.74 | 33.7 | Br 79% |
| 91.6 | A | 0 | 0.0377 | 0.266 | 0.347 | 0.74 | 21.3 | Br 72%, Sr 16% |
| 92.2 | A | 0 | 0.0897 | 0.629 | 0.493 | 0.75 | 29.9 | Br 76%, Sr 17% |
| 93.3 | A | 0.0002 | 0.0308 | 0.223 | 0.233 | 0.71 | 13.9 | Br 80% |
| 94.9 | A | 0.0002 | 0.0424 | 0.307 | 0.353 | 0.71 | 20.4 | Br 70%, Sr 17% |
| 95.5 | A | 0.0005 | 0.0336 | 0.257 | 0.524 | 0.64 | 29.9 | Br 69%, Sr 24% |
| 96.2 | A | 0.0002 | 0.113 | 0.801 | 0.594 | 0.74 | 33.4 | Br 76% |
| 96.5 | A | 0.0007 | 0.0152 | 0.137 | 0.253 | 0.50 | 14.1 | Br 53%, Sr 27%, Ba 16% |
| 97.7 | A | 0.0009 | 0.0905 | 0.674 | 0.565 | 0.68 | 30.9 | Br 78% |
| 98.7 | A | 0.0002 | 0.0238 | 0.178 | 0.222 | 0.67 | 11.9 | Br 52%, Sr 33% |
| 99.3 | A | 0 | 0.100 | 0.705 | 0.502 | 0.75 | 26.7 | Br 62%, Sr 21% |
| 100.1 | A | 0.0012 | 0.0124 | 0.139 | 0.386 | 0.36 | 20.2 | Br 61%, Sr 25% |
| 100.6 | A | 0.0016 | 0.190 | 1.40 | 1.03 | 0.69 | 53.4 | Br 75% |
| 101.1 | A | 0.0001 | 0.125 | 0.878 | 0.935 | 0.74 | 48.1 | Br 70%, Sr 22% |
| 101.7 | A | 0.0004 | 0.0047 | 0.0516 | 0.333 | 0.38 | 16.9 | Br 70%, Sr 18% |
| 102.5 | A | 0.0001 | 0.126 | 0.889 | 0.750 | 0.74 | 37.7 | Br 60%, Sr 23% |
| 103.3 | A | 0 | 0.102 | 0.714 | 0.726 | 0.75 | 35.9 | Br 68%, Sr 19% |
| 105.4 | A | 0 | 0.129 | 0.900 | 0.752 | 0.75 | 35.9 | Br 61%, Sr 27% |
| 107.0 | A | 0.0003 | 0.0194 | 0.148 | 0.367 | 0.65 | 17.1 | Br 59%, Sr 20%, Ba 18% |
| 107.6 | A | 0 | 0.0747 | 0.524 | 0.448 | 0.75 | 20.6 | Br 71%, Sr 16% |
| 109.7 | A | 0.0003 | 0.0928 | 0.661 | 0.533 | 0.73 | 23.7 | Br 64%, Ba 19% |
| 111.0 | A | 0.0005 | 0.0144 | 0.122 | 0.174 | 0.55 | 7.6 | Ba 34%, Br 33%, Sr 27% |
| 113.2 | A | 0 | 0.0242 | 0.171 | 0.211 | 0.74 | 8.9 | Br 45%, Sr 28%, Ba 22% |
| 114.1 | A | 0.0010 | 0.0030 | 0.0661 | 0.0680 | 0.16 | 2.8 | Sr 61%, Ba 27% |
| 115.7 | A | 0.0001 | 0.0468 | 0.331 | 0.331 | 0.74 | 13.4 | Sr 53%, Ba 29% |
| 116.9 | A | 0 | 0.0086 | 0.0612 | 0.0572 | 0.73 | 2.3 | Sr 62%, Ba 17%, Br 16% |
| 117.7 | A | 0.0001 | 0.0052 | 0.0398 | 0.0443 | 0.65 | 1.7 | Sr 53%, Br 25%, Ba 17% |
| 120.6 | A | 0 | 0.0095 | 0.0672 | 0.0656 | 0.74 | 2.5 | Sr 46%, Ba 26%, Cl 17% |
| 122.9 | A | 0 | 0.0031 | 0.0232 | 0.0228 | 0.67 | 0.8 | Sr 66% |
| 123.7 | A | 0 | 0.0071 | 0.0498 | 0.0495 | 0.74 | 1.8 | Sr 67% |
| 126.5 | A | 0.0001 | 0.0065 | 0.0512 | 0.0516 | 0.62 | 1.8 | Sr 67%, Ba 20% |
| 128.0 | A | 0.0004 | 0.0122 | 0.105 | 0.101 | 0.54 | 3.4 | Sr 72%, Ba 16% |
| 139.5 | A | 0.0001 | 0.0092 | 0.0685 | 0.0649 | 0.67 | 1.9 | Sr 67%, Ba 19% |
| 152.1 | A | 0.0001 | 0.0054 | 0.0422 | 0.0544 | 0.62 | 1.4 | Cl 81%; stretches Sr–Cl |
| 153.2 | A | 0.0001 | 0.0128 | 0.0928 | 0.0838 | 0.71 | 2.1 | Cl 79%; stretches Sr–Cl |
| 154.1 | A | 0 | 0.0029 | 0.0201 | 0.0260 | 0.75 | 0.6 | Cl 82%; stretches Sr–Cl |
| 155.5 | A | 0.0001 | 0.0026 | 0.0214 | 0.0450 | 0.59 | 1.1 | Cl 82%; stretches Sr–Cl |
| 158.3 | A | 0.0001 | 0.0217 | 0.154 | 0.154 | 0.73 | 3.6 | Cl 83%; stretches Sr–Cl |
| 158.9 | A | 0.0002 | 0.0366 | 0.264 | 0.193 | 0.71 | 4.5 | Cl 81%; stretches Sr–Cl |
| 162.1 | A | 0.0001 | 0.0056 | 0.0434 | 0.0490 | 0.63 | 1.1 | Cl 81%; stretches Sr–Cl |
| 164.0 | A | 0.0002 | 0.0151 | 0.116 | 0.175 | 0.64 | 3.9 | Cl 82%; stretches Sr–Cl and Ba–Cl |
| 165.0 | A | 0 | 0.0937 | 0.657 | 0.547 | 0.75 | 11.9 | Cl 83%; stretches Sr–Cl |
| 166.9 | A | 0 | 0.0369 | 0.260 | 0.279 | 0.74 | 6.0 | Cl 83%; stretches Sr–Cl |
| 168.3 | A | 0.0002 | 0.0303 | 0.223 | 0.346 | 0.69 | 7.3 | Cl 82%; stretches Ba–Cl and Sr–Cl |
| 171.0 | A | 0 | 0.0339 | 0.239 | 0.627 | 0.74 | 12.9 | Cl 82%; stretches Sr–Cl |
| 175.0 | A | 0 | 0.0801 | 0.561 | 0.605 | 0.75 | 12.0 | Cl 93%; stretches Sr–Cl and Ba–Cl |
| 177.0 | A | 0.0002 | 0.713 | 5.00 | 4.29 | 0.75 | 83.1 | Cl 85%; stretches Sr–Cl |
| 179.9 | A | 0.0002 | 0.364 | 2.55 | 2.61 | 0.75 | 49.2 | Cl 87%; stretches Ba–Cl and Sr–Cl |
| 181.3 | A | 0.0001 | 0.288 | 2.02 | 1.96 | 0.75 | 36.6 | Cl 86%; stretches Sr–Cl |
| 181.7 | A | 0 | 0.170 | 1.19 | 1.30 | 0.75 | 24.1 | Cl 86%; stretches Sr–Cl |
| 182.7 | A | 0 | 0.107 | 0.751 | 0.728 | 0.75 | 13.4 | Cl 86%; stretches Sr–Cl |
| 186.4 | A | 0.0040 | 0.327 | 2.47 | 2.43 | 0.66 | 43.3 | Cl 85%; stretches Sr–Cl |
| 188.2 | A | 0 | 0.620 | 4.34 | 3.66 | 0.75 | 64.1 | Cl 87%; stretches Sr–Cl |
| 189.1 | A | 0.0001 | 0.157 | 1.10 | 1.45 | 0.75 | 25.2 | Cl 84%; stretches Sr–Cl |
| 190.9 | A | 0.0001 | 0.174 | 1.22 | 1.64 | 0.74 | 28.0 | Cl 84%; stretches Sr–Cl |
| 191.9 | A | 0.0006 | 0.163 | 1.17 | 1.37 | 0.72 | 23.2 | Cl 85%; stretches Sr–Cl |
| 193.2 | A | 0.0009 | 0.249 | 1.78 | 1.89 | 0.72 | 31.7 | Cl 88%; stretches Ba–Cl and Sr–Cl |
| 194.0 | A | 0.0006 | 0.462 | 3.26 | 3.01 | 0.74 | 50.2 | Cl 87%; stretches Sr–Cl |
| 195.7 | A | 0.0006 | 0.423 | 2.99 | 2.37 | 0.74 | 39.0 | Cl 87%; stretches Ba–Cl and Sr–Cl |
| 196.0 | A | 0.0008 | 0.232 | 1.66 | 2.03 | 0.72 | 33.3 | Cl 87%; stretches Ba–Cl and Sr–Cl |
| 197.0 | A | 0 | 0.343 | 2.40 | 2.18 | 0.75 | 35.4 | Cl 87%; stretches Ba–Cl and Sr–Cl |
| 198.9 | A | 0.0005 | 0.202 | 1.44 | 1.30 | 0.73 | 20.9 | Cl 90%; stretches Sr–Cl and Ba–Cl |
| 199.5 | A | 0.0010 | 0.137 | 1.00 | 0.821 | 0.69 | 13.1 | Cl 86%; stretches Ba–Cl and Sr–Cl |
| 201.7 | A | 0.0012 | 0.0606 | 0.478 | 0.639 | 0.61 | 10.0 | Cl 87%; stretches Sr–Cl and Ba–Cl |
| 202.2 | A | 0.0001 | 0.115 | 0.807 | 0.925 | 0.75 | 14.4 | Cl 89%; stretches Sr–Cl |
| 202.9 | A | 0 | 0.280 | 1.96 | 1.75 | 0.75 | 27.1 | Cl 91%; stretches Sr–Cl |
| 205.0 | A | 0.0002 | 0.172 | 1.21 | 0.985 | 0.74 | 15.0 | Cl 88%; stretches Sr–Cl and Ba–Cl |
| 206.5 | A | 0.0001 | 0.0621 | 0.441 | 0.500 | 0.73 | 7.5 | Cl 87%; stretches Sr–Cl |
| 208.4 | A | 0.0002 | 0.0232 | 0.171 | 0.166 | 0.69 | 2.5 | Cl 87%; stretches Sr–Cl and Ba–Cl |

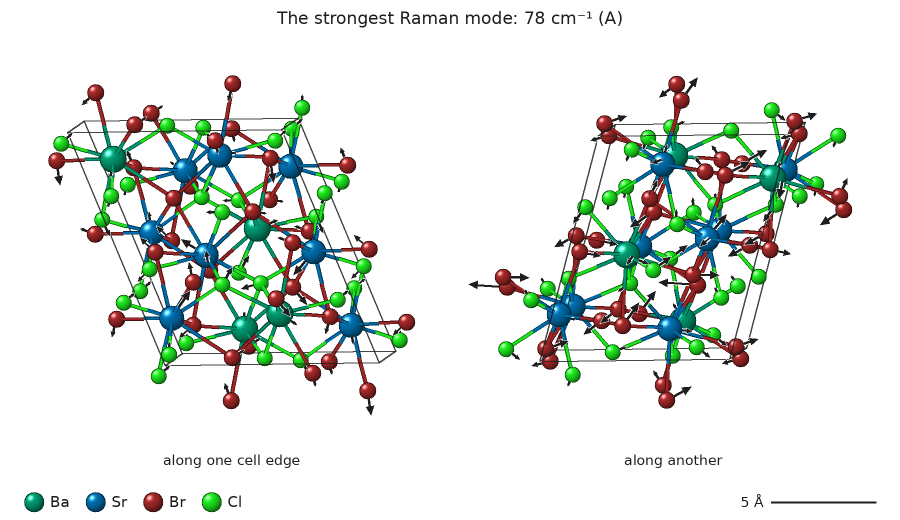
The strongest Raman mode of ordering F1-22 (P1), at 78 cm⁻¹ (A). Its kinetic energy and motion: Br 57%, Sr 25%. The arrows give the atoms' displacements, much enlarged and seen along two edges of the cell. Those under 15% of the largest are left out.

With each line a Lorentzian of 6 cm⁻¹, an assumed width, the spectrum's peaks are as follows, in % of the tallest.

| cm⁻¹ | Height |
| --- | --- |
| 67 | 40.5 |
| 78 | 63.1 |
| 101 | 100.0 |
| 139 | 3.7 |
| 181 | 62.9 |
| 189 | 70.7 |
| 194 | 78.0 |

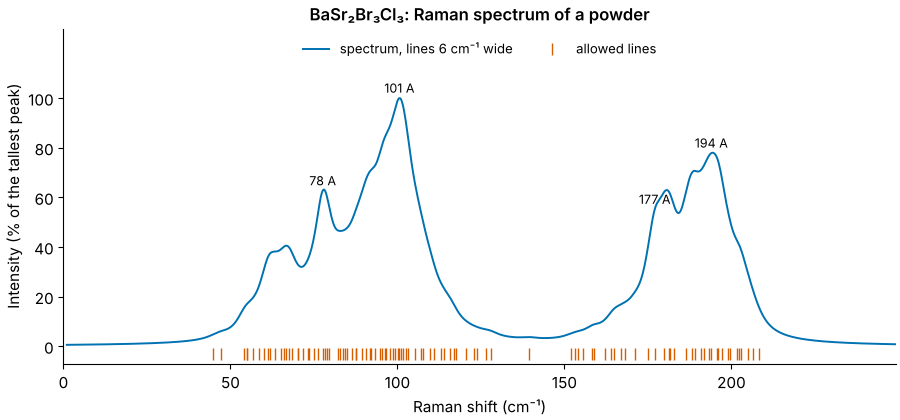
The Stokes Raman spectrum of a powder of ordering F1-22 (P1), for a laser at 532 nm and 300 K, with resonance left out, with an assumed width of 6 cm⁻¹. The ticks mark every real line that symmetry allows.

## Error bars

The program's bound of 0.0768 Å² is 5% of the largest slope, 1.64 Å². An area goes as a slope's square, so the strongest lines' areas are within about 10%, and weak lines' less well.

The error bars are numerical, and rounded up. They leave out the functional's own error, which is usually the larger, and all effects of temperature.

```
Our DFT code, r²SCAN, the Raman tensors by third-order perturbation theory: 36 atoms (P1 at rest), 2×2×2 k-points, 500 eV, 6.2 min on one NVIDIA GB200 GPU
```

## Limits

The polarisability is the static one. Widths are assumed, and overtones and longitudinal lines are left out.
